# Thermoelectric transport: Li4MgN2O8, polymorph F1

The bands are VASP's, in r²SCAN, with a Hubbard U where the polymorph has one.

The nominal charges in Li4MgN2O8 are Li +1, Mg +2, N +5 and O -2.

## Thermoelectric transport in Li4MgN2O8 (F1)

The values are those of one ordering, F1-1, which stands for 88% of the polymorph at 300 K. The other orderings are left out, and so is the scattering by disorder. The bands, and any rates of scattering, are those of the calculation of the carriers.

### From the bands alone

The Seebeck coefficient S is the mean entropy that a carrier takes with it, over its charge. It depends on how the time between collisions changes with energy, and not on its size, so with few carriers, all of one kind, the bands nearly settle it. Rigid bands are filled to each doping. Two simple models show how much it hangs on the scattering: one time for all carriers, and a rate in proportion to the density of states, as sound waves give. σ/τ is the conductivity for each second of that one time. A mean S is tr(σS)/tr σ, in which each direction counts by its conductivity, so off-diagonal terms can put it outside the three entries shown. The second model's rate can turn the sign of S, which is that model's doing and no prediction. Where heat excites about as many carriers as the doping gives, electrons and holes cancel in S, which then hangs on the gap and on the ratio of their times.

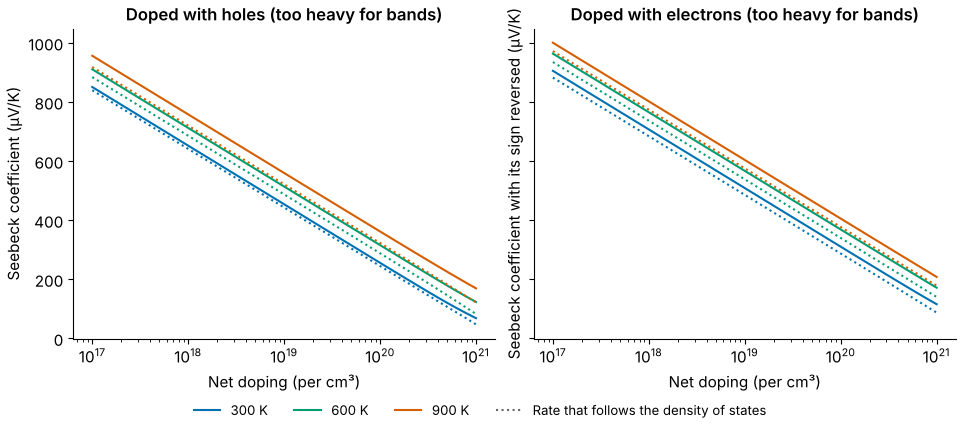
The Seebeck coefficient of Li4MgN2O8 (F1) from its bands alone, for grains side by side. Solid lines give every carrier the same time between collisions, and dotted ones a rate of scattering in proportion to the density of states. Where the carriers are too heavy for bands, the values are only formal.

With holes, which are too heavy for band transport, so that these are formal values, BoltzTraP2's sums give the following, with S in μV/K:

| T (K) | Net doping per cm³ | Fermi level into the band (eV) | S xx | S yy | S zz | Mean S | Mean S in the second model | σ/τ (S/(m s)) |
| --- | --- | --- | --- | --- | --- | --- | --- | --- |
| 300 | 10¹⁷ | −0.203 | +853 | +837 | +833 | +851 | +840 | 9.22×10¹⁴ |
| 300 | 3×10¹⁷ | −0.175 | +758 | +742 | +738 | +756 | +745 | 2.76×10¹⁵ |
| 300 | 10¹⁸ | −0.144 | +655 | +639 | +635 | +652 | +641 | 9.22×10¹⁵ |
| 300 | 3×10¹⁸ | −0.115 | +560 | +544 | +540 | +558 | +547 | 2.76×10¹⁶ |
| 300 | 10¹⁹ | −0.084 | +456 | +440 | +437 | +454 | +443 | 9.21×10¹⁶ |
| 300 | 3×10¹⁹ | −0.054 | +362 | +345 | +343 | +359 | +349 | 2.76×10¹⁷ |
| 300 | 10²⁰ | −0.020 | +258 | +241 | +244 | +256 | +245 | 9.18×10¹⁷ |
| 300 | 3×10²⁰ | +0.019 | +165 | +146 | +165 | +162 | +151 | 2.72×10¹⁸ |
| 300 | 10²¹ | +0.090 | +68 | +62 | +180 | +69 | +47 | 8.39×10¹⁸ |
| 600 | 10¹⁷ | −0.450 | +911 | +909 | +1012 | +911 | +884 | 7.62×10¹⁴ |
| 600 | 3×10¹⁷ | −0.394 | +816 | +815 | +917 | +816 | +790 | 2.29×10¹⁵ |
| 600 | 10¹⁸ | −0.331 | +712 | +711 | +814 | +712 | +686 | 7.62×10¹⁵ |
| 600 | 3×10¹⁸ | −0.275 | +617 | +616 | +719 | +618 | +591 | 2.28×10¹⁶ |
| 600 | 10¹⁹ | −0.212 | +514 | +513 | +616 | +514 | +487 | 7.61×10¹⁶ |
| 600 | 3×10¹⁹ | −0.154 | +419 | +418 | +522 | +419 | +393 | 2.28×10¹⁷ |
| 600 | 10²⁰ | −0.090 | +315 | +315 | +422 | +316 | +288 | 7.50×10¹⁷ |
| 600 | 3×10²⁰ | −0.026 | +221 | +224 | +335 | +222 | +192 | 2.18×10¹⁸ |
| 600 | 10²¹ | +0.060 | +120 | +137 | +247 | +123 | +83 | 6.29×10¹⁸ |
| 900 | 10¹⁷ | −0.727 | +953 | +976 | +1062 | +957 | +919 | 5.40×10¹⁴ |
| 900 | 3×10¹⁷ | −0.642 | +858 | +881 | +967 | +862 | +824 | 1.62×10¹⁵ |
| 900 | 10¹⁸ | −0.549 | +755 | +778 | +864 | +758 | +720 | 5.40×10¹⁵ |
| 900 | 3×10¹⁸ | −0.463 | +660 | +683 | +769 | +664 | +625 | 1.62×10¹⁶ |
| 900 | 10¹⁹ | −0.370 | +556 | +579 | +665 | +560 | +522 | 5.39×10¹⁶ |
| 900 | 3×10¹⁹ | −0.284 | +462 | +485 | +571 | +465 | +427 | 1.61×10¹⁷ |
| 900 | 10²⁰ | −0.189 | +358 | +382 | +467 | +362 | +323 | 5.30×10¹⁷ |
| 900 | 3×10²⁰ | −0.100 | +264 | +291 | +373 | +268 | +228 | 1.53×10¹⁸ |
| 900 | 10²¹ | +0.008 | +164 | +200 | +270 | +170 | +122 | 4.50×10¹⁸ |

With four different tenths of the k-points left out of the fit, the mean S at 300 K and 10¹⁹ holes per cm³ is +454.5, +453.3, +453.2 and +453.2.

With electrons, which are too heavy for band transport, so that these are formal values, BoltzTraP2's sums give the following, with S in μV/K:

| T (K) | Net doping per cm³ | Fermi level into the band (eV) | S xx | S yy | S zz | Mean S | Mean S in the second model | σ/τ (S/(m s)) |
| --- | --- | --- | --- | --- | --- | --- | --- | --- |
| 300 | 10¹⁷ | −0.224 | −918 | −884 | −904 | −906 | −883 | 2.82×10¹⁴ |
| 300 | 3×10¹⁷ | −0.196 | −823 | −790 | −810 | −811 | −788 | 8.45×10¹⁴ |
| 300 | 10¹⁸ | −0.165 | −720 | −686 | −706 | −707 | −684 | 2.82×10¹⁵ |
| 300 | 3×10¹⁸ | −0.136 | −625 | −591 | −611 | −613 | −590 | 8.45×10¹⁵ |
| 300 | 10¹⁹ | −0.105 | −521 | −487 | −507 | −509 | −486 | 2.81×10¹⁶ |
| 300 | 3×10¹⁹ | −0.076 | −427 | −392 | −413 | −414 | −391 | 8.42×10¹⁶ |
| 300 | 10²⁰ | −0.044 | −323 | −288 | −309 | −311 | −287 | 2.78×10¹⁷ |
| 300 | 3×10²⁰ | −0.011 | −230 | −191 | −216 | −216 | −192 | 8.08×10¹⁷ |
| 300 | 10²¹ | +0.034 | −131 | −83 | −113 | −116 | −87 | 2.38×10¹⁸ |
| 600 | 10¹⁷ | −0.496 | −974 | −941 | −958 | −964 | −935 | 1.86×10¹⁴ |
| 600 | 3×10¹⁷ | −0.439 | −879 | −847 | −863 | −869 | −841 | 5.57×10¹⁴ |
| 600 | 10¹⁸ | −0.377 | −775 | −743 | −759 | −765 | −737 | 1.86×10¹⁵ |
| 600 | 3×10¹⁸ | −0.320 | −681 | −648 | −665 | −671 | −642 | 5.57×10¹⁵ |
| 600 | 10¹⁹ | −0.258 | −577 | −545 | −561 | −567 | −539 | 1.86×10¹⁶ |
| 600 | 3×10¹⁹ | −0.201 | −482 | −450 | −466 | −472 | −444 | 5.55×10¹⁶ |
| 600 | 10²⁰ | −0.137 | −379 | −346 | −363 | −369 | −340 | 1.83×10¹⁷ |
| 600 | 3×10²⁰ | −0.078 | −284 | −252 | −268 | −274 | −245 | 5.34×10¹⁷ |
| 600 | 10²¹ | −0.006 | −180 | −150 | −164 | −172 | −140 | 1.61×10¹⁸ |
| 900 | 10¹⁷ | −0.788 | −1007 | −987 | −991 | −1001 | −973 | 1.30×10¹⁴ |
| 900 | 3×10¹⁷ | −0.703 | −912 | −892 | −897 | −906 | −878 | 3.90×10¹⁴ |
| 900 | 10¹⁸ | −0.609 | −808 | −788 | −793 | −802 | −774 | 1.30×10¹⁵ |
| 900 | 3×10¹⁸ | −0.524 | −714 | −694 | −698 | −708 | −679 | 3.89×10¹⁵ |
| 900 | 10¹⁹ | −0.431 | −610 | −590 | −594 | −604 | −576 | 1.30×10¹⁶ |
| 900 | 3×10¹⁹ | −0.345 | −515 | −495 | −500 | −509 | −481 | 3.88×10¹⁶ |
| 900 | 10²⁰ | −0.251 | −411 | −392 | −396 | −406 | −377 | 1.28×10¹⁷ |
| 900 | 3×10²⁰ | −0.164 | −317 | −298 | −301 | −311 | −282 | 3.77×10¹⁷ |
| 900 | 10²¹ | −0.062 | −213 | −197 | −197 | −208 | −179 | 1.16×10¹⁸ |

With four different tenths of the k-points left out of the fit, the mean S at 300 K and 10¹⁹ electrons per cm³ is −508.2, −508.0, −509.3 and −508.3.

### Limits

The error bar on a Seebeck coefficient from the bands alone is its largest change when a tenth of the k-points is left out of the fit. That covers the sampling alone, and not the functional or the model. Two of the electrons' bands meet within 0.1 eV of the edge. The series rounds such a crossing, which can move the mass by more than its error bar. No power factor is given for holes. The holes' conductivity mass is over 3 electron masses, so they would go only about an atomic spacing between collisions, and band transport doesn't describe them. No power factor is given for electrons. The electrons' conductivity mass is over 3 electron masses, so they would go only about an atomic spacing between collisions, and band transport doesn't describe them. The holes are so heavy that they may hop, and the Seebeck coefficient of a band then doesn't apply. The electrons are so heavy that they may hop, and the Seebeck coefficient of a band then doesn't apply. The bands are taken as rigid, and as they are at 0 K. Whether the crystal can be doped so far, or survives these temperatures, isn't decided here.
